# Adsorption of small molecules: SrSn3PbTe9, polymorph F1

The nominal charges in SrSn3PbTe9 are Sr +2, Sn +4, Pb +4 and Te -2.

## Set-up

The slabs are cut from polymorph F1, in its state S7, as DFT relaxed it. Its indices are those of the surface energies.

The adsorption energy is E = E_both − E_slab − E_molecule, which is negative where the molecule binds. It bears on how the crystal takes to air, and on its use as a sensor or a catalyst.

The face is (001), on its best cut. It is the upper side of the (001) slab, whose other side differs and isn't searched. It is in a slab of 84 atoms whose surface cell is 8.95 by 13.56 Å at 90.0°, with one molecule in it. The sites are searched in PET-MAD, an open machine-learned potential trained on r²SCAN, with the D3 dispersion correction added. In each try the molecule is turned at random, lowered at a random place until it touches, and relaxed together with 24 of the slab's atoms. Those over 4 Å under the top are held. Water is also started split, as OH and H. A molecule counts as split if its own bonds have changed. After each try the molecule is taken away and the face relaxed again. If that lies over 0.05 eV under the clean face, the molecule has also set off a change of the face, and E_slab is the changed face's energy. A try doesn't count if it gains over 6 eV, if it only swaps an H with the slab, or if the molecule or a piece of it ends over 4.5 Å from the slab.

## The search

PET-MAD returned −342.1346 eV for the clean slab, and the following for the molecules alone.

| Molecule | Energy (eV) | Bonds (Å) |
| --- | --- | --- |
| H₂O | −15.3019 | O–H 0.96, O–H 0.96 |
| CO₂ | −24.7570 | C–O 1.16, C–O 1.16 |
| CO | −16.0395 | O–C 1.13 |
| NH₃ | −20.7768 | N–H 1.01, N–H 1.01, N–H 1.01 |

### H₂O

The contacts are the shortest distance from each of the molecule's elements to the slab, and name the molecule's atom first. The height is its mean above the face's outermost atom.

| Started | Ended | Energy (eV) | E_slab (eV) | Adsorption energy (eV) | Its bonds (Å) | Closest contacts (Å) | Height (Å) | Face's largest move (Å) | Counts |
| --- | --- | --- | --- | --- | --- | --- | --- | --- | --- |
| whole | whole | −357.8442 | −342.1346 | −0.408 | O–H 0.97, O–H 0.97 | O–Pb 2.76, H–Pb 3.02 | 2.54 | 0.09 | yes |
| whole | whole | −357.8401 | −342.1346 | −0.404 | O–H 0.96, O–H 0.97 | O–Pb 2.80, H–Te 3.01 | 2.56 | 0.12 | yes |
| whole | whole | −357.8125 | −342.1346 | −0.376 | O–H 0.97, O–H 0.97 | O–Pb 2.79, H–Te 2.96 | 2.52 | 0.11 | yes |
| whole | whole | −357.8114 | −342.1346 | −0.375 | O–H 0.96, O–H 0.97 | O–Pb 2.78, H–Te 2.84 | 2.56 | 0.12 | yes |
| whole | whole | −357.8112 | −342.1346 | −0.375 | O–H 0.96, O–H 0.97 | O–Pb 2.79, H–Te 2.91 | 2.55 | 0.10 | yes |
| whole | whole | −357.8089 | −342.1346 | −0.372 | O–H 0.96, O–H 0.97 | O–Pb 2.77, H–Te 2.94 | 2.59 | 0.15 | yes |
| whole | whole | −357.8071 | −342.1346 | −0.371 | O–H 0.96, O–H 0.97 | O–Pb 2.80, H–Te 2.92 | 2.66 | 0.18 | yes |
| whole | whole | −357.8066 | −342.1346 | −0.370 | O–H 0.96, O–H 0.97 | O–Pb 2.79, H–Te 2.88 | 2.70 | 0.10 | yes |
| whole | whole | −357.7851 | −342.1346 | −0.349 | O–H 0.96, O–H 0.97 | O–Pb 2.83, H–Te 2.85 | 2.80 | 0.05 | yes |
| whole | whole | −357.7532 | −342.1346 | −0.317 | O–H 0.96, O–H 0.97 | H–Te 2.71, O–Pb 2.98 | 2.82 | 0.11 | yes |
| whole | whole | −357.7370 | −342.1346 | −0.300 | O–H 0.96, O–H 0.97 | O–Sn 2.68, H–Sn 2.93 | 2.49 | 0.07 | yes |
| whole | whole | −357.7315 | −342.1346 | −0.295 | O–H 0.96, O–H 0.97 | O–Sn 2.71, H–Sn 2.96 | 2.55 | 0.09 | yes |
| whole | whole | −357.7276 | −342.1346 | −0.291 | O–H 0.96, O–H 0.97 | H–Te 2.67, O–Pb 3.18 | 2.77 | 0.11 | yes |
| whole | whole | −357.5514 | −342.1346 | −0.115 | O–H 0.96, O–H 0.97 | H–Te 2.64, O–Te 3.59 | 3.25 | 0.05 | yes |
| split | split | −356.4934 | −342.1346 | 0.943 | O–H 0.96 | H–Te 1.67, O–Sn 2.02 | 1.96 | 0.40 | yes |
| split | split | −356.4781 | −342.1346 | 0.958 | O–H 0.96 | H–Te 1.66, O–Sn 2.02 | 1.96 | 0.41 | yes |
| split | split | −356.4123 | −342.1346 | 1.024 | O–H 0.96 | H–Pb 1.88, O–Sn 2.01 | 2.02 | 0.40 | yes |
| split | split | −356.2178 | −342.1346 | 1.219 | O–H 0.96 | H–Te 1.67, O–Pb 2.15 | 2.01 | 0.41 | yes |
| split | split | −356.2133 | −342.1346 | 1.223 | O–H 0.96 | H–Te 1.67, O–Pb 2.15 | 1.98 | 0.42 | yes |
| split | split | −356.2101 | −342.1346 | 1.226 | O–H 0.96 | H–Te 1.67, O–Pb 2.15 | 1.98 | 0.45 | yes |
| split | split | −356.2098 | −342.1346 | 1.227 | O–H 0.96 | H–Te 1.67, O–Pb 2.15 | 2.01 | 0.45 | yes |
| split | split | −356.1983 | −342.1346 | 1.238 | O–H 0.96 | H–Te 1.67, O–Pb 2.14 | 1.99 | 0.43 | yes |
| split | split | −356.1396 | −342.1346 | 1.297 | O–H 0.96 | H–Te 1.78, O–Sn 2.12 | −0.81 | 1.92 | yes |
| split | split | −356.1110 | −342.1346 | 1.326 | O–H 0.96 | H–Te 1.73, O–Pb 2.14 | 1.46 | 0.77 | yes |
| split | split | −356.0693 | −342.1346 | 1.367 | O–H 0.96 | H–Pb 1.87, O–Pb 2.13 | 2.12 | 0.51 | yes |
| split | split | −356.0667 | −342.1346 | 1.370 | O–H 0.96 | H–Pb 1.87, O–Pb 2.13 | 2.17 | 0.48 | yes |
| split | split | −355.9325 | −342.1346 | 1.504 | O–H 0.96 | H–Te 1.79, O–Pb 2.13 | 0.33 | 0.50 | yes |
| split | split | −355.2035 | −342.1346 | 2.233 | O–H 0.97 | H–Pb 1.88, O–Te 2.32 | 1.45 | 0.84 | yes, though still falling |

### CO₂

| Started | Ended | Energy (eV) | E_slab (eV) | Adsorption energy (eV) | Its bonds (Å) | Closest contacts (Å) | Height (Å) | Face's largest move (Å) | Counts |
| --- | --- | --- | --- | --- | --- | --- | --- | --- | --- |
| whole | whole | −367.2201 | −342.1346 | −0.329 | C–O 1.16, C–O 1.16 | O–Pb 3.32, C–Te 3.66 | 3.11 | 0.13 | yes |
| whole | whole | −367.2146 | −342.1346 | −0.323 | C–O 1.16, C–O 1.16 | O–Pb 3.27, C–Te 3.67 | 3.11 | 0.11 | yes |
| whole | whole | −367.2145 | −342.1346 | −0.323 | C–O 1.16, C–O 1.16 | O–Pb 3.39, C–Te 3.61 | 3.14 | 0.08 | yes |
| whole | whole | −367.2017 | −342.1346 | −0.310 | C–O 1.16, C–O 1.16 | O–Pb 3.16, C–Pb 3.76 | 3.19 | 0.07 | yes |
| whole | whole | −367.2013 | −342.1346 | −0.310 | C–O 1.16, C–O 1.16 | O–Pb 3.24, C–Pb 3.69 | 3.24 | 0.16 | yes |
| whole | whole | −367.1981 | −342.1346 | −0.307 | C–O 1.16, C–O 1.16 | C–Pb 3.68, O–Pb 3.74 | 3.28 | 0.11 | yes |
| whole | whole | −367.1974 | −342.1346 | −0.306 | C–O 1.16, C–O 1.16 | O–Pb 3.40, C–Te 3.73 | 3.22 | 0.04 | yes |
| whole | whole | −367.1951 | −342.1346 | −0.303 | C–O 1.16, C–O 1.16 | O–Pb 3.43, C–Te 3.59 | 3.24 | 0.04 | yes |
| whole | whole | −367.1820 | −342.1346 | −0.290 | C–O 1.16, C–O 1.16 | O–Pb 3.35, C–Pb 3.63 | 3.28 | 0.11 | yes |
| whole | whole | −367.1747 | −342.1346 | −0.283 | C–O 1.16, C–O 1.16 | O–Sn 3.54, C–Sn 3.64 | 3.22 | 0.14 | yes |
| whole | whole | −367.1572 | −342.1346 | −0.266 | C–O 1.16, C–O 1.16 | C–Te 3.64, O–Pb 3.67 | 3.38 | 0.08 | yes |
| whole | whole | −367.1545 | −342.1346 | −0.263 | C–O 1.16, C–O 1.16 | C–Te 3.60, O–Pb 3.71 | 3.39 | 0.05 | yes |
| whole | whole | −367.1528 | −342.1346 | −0.261 | C–O 1.16, C–O 1.16 | C–Te 3.53, O–Pb 3.55 | 3.38 | 0.05 | yes |
| whole | whole | −367.1468 | −342.1346 | −0.255 | C–O 1.16, C–O 1.16 | C–Te 3.68, O–Sn 3.78 | 3.40 | 0.07 | yes |

### CO

| Started | Ended | Energy (eV) | E_slab (eV) | Adsorption energy (eV) | Its bonds (Å) | Closest contacts (Å) | Height (Å) | Face's largest move (Å) | Counts |
| --- | --- | --- | --- | --- | --- | --- | --- | --- | --- |
| whole | whole | −358.3219 | −342.1346 | −0.148 | O–C 1.13 | C–Pb 3.32, O–Pb 4.03 | 3.23 | 0.11 | yes |
| whole | whole | −358.3188 | −342.1346 | −0.145 | O–C 1.13 | C–Pb 3.30, O–Te 4.13 | 3.26 | 0.05 | yes |
| whole | whole | −358.3156 | −342.1346 | −0.142 | O–C 1.13 | C–Pb 3.24, O–Pb 4.00 | 3.24 | 0.10 | yes |
| whole | whole | −358.3077 | −342.1346 | −0.134 | O–C 1.13 | C–Pb 3.61, O–Pb 3.78 | 3.25 | 0.07 | yes |
| whole | whole | −358.3077 | −342.1346 | −0.134 | O–C 1.13 | C–Pb 3.33, O–Pb 4.14 | 3.27 | 0.07 | yes |
| whole | whole | −358.3054 | −342.1346 | −0.131 | O–C 1.13 | C–Sn 3.36, O–Sn 3.99 | 3.24 | 0.11 | yes |
| whole | whole | −358.3040 | −342.1346 | −0.130 | O–C 1.13 | C–Sn 3.35, O–Sn 3.99 | 3.28 | 0.14 | yes |
| whole | whole | −358.3025 | −342.1346 | −0.128 | O–C 1.13 | C–Pb 3.28, O–Pb 3.92 | 3.31 | 0.05 | yes |
| whole | whole | −358.2992 | −342.1346 | −0.125 | O–C 1.13 | C–Pb 3.28, O–Pb 3.93 | 3.30 | 0.15 | yes |
| whole | whole | −358.2972 | −342.1346 | −0.123 | O–C 1.13 | C–Pb 3.23, O–Te 4.24 | 3.48 | 0.14 | yes |
| whole | whole | −358.2920 | −342.1346 | −0.118 | O–C 1.13 | C–Pb 3.47, O–Te 4.05 | 3.33 | 0.04 | yes |
| whole | whole | −358.2809 | −342.1346 | −0.107 | O–C 1.13 | O–Pb 3.60, C–Sn 3.82 | 3.26 | 0.07 | yes |
| whole | whole | −358.2783 | −342.1346 | −0.104 | O–C 1.13 | C–Pb 3.36, O–Te 4.04 | 3.41 | 0.06 | yes |
| whole | whole | −358.2615 | −342.1346 | −0.087 | O–C 1.13 | C–Sn 3.41, O–Te 4.00 | 3.39 | 0.09 | yes |

### NH₃

| Started | Ended | Energy (eV) | E_slab (eV) | Adsorption energy (eV) | Its bonds (Å) | Closest contacts (Å) | Height (Å) | Face's largest move (Å) | Counts |
| --- | --- | --- | --- | --- | --- | --- | --- | --- | --- |
| whole | whole | −363.4716 | −342.1346 | −0.560 | N–H 1.01, N–H 1.01, N–H 1.01 | N–Pb 2.67, H–Pb 3.10 | 2.87 | 0.10 | yes |
| whole | whole | −363.4693 | −342.1346 | −0.558 | N–H 1.01, N–H 1.01, N–H 1.01 | N–Pb 2.67, H–Pb 3.13 | 2.90 | 0.14 | yes |
| whole | whole | −363.4678 | −342.1346 | −0.556 | N–H 1.01, N–H 1.01, N–H 1.01 | N–Pb 2.67, H–Pb 3.12 | 2.89 | 0.09 | yes |
| whole | whole | −363.4663 | −342.1346 | −0.555 | N–H 1.01, N–H 1.01, N–H 1.01 | N–Pb 2.65, H–Pb 3.12 | 2.85 | 0.13 | yes |
| whole | whole | −363.4613 | −342.1346 | −0.550 | N–H 1.01, N–H 1.01, N–H 1.01 | N–Pb 2.70, H–Pb 3.10 | 2.87 | 0.20 | yes |
| whole | whole | −363.4579 | −342.1346 | −0.546 | N–H 1.01, N–H 1.01, N–H 1.01 | N–Pb 2.66, H–Pb 3.14 | 2.89 | 0.16 | yes |
| whole | whole | −363.4553 | −342.1346 | −0.544 | N–H 1.01, N–H 1.01, N–H 1.01 | N–Pb 2.66, H–Pb 3.11 | 2.86 | 0.15 | yes |
| whole | whole | −363.4527 | −342.1346 | −0.541 | N–H 1.01, N–H 1.01, N–H 1.01 | N–Pb 2.67, H–Pb 3.15 | 2.89 | 0.17 | yes |
| whole | whole | −363.4493 | −342.1346 | −0.538 | N–H 1.01, N–H 1.01, N–H 1.01 | N–Pb 2.71, H–Pb 3.10 | 2.85 | 0.09 | yes |
| whole | whole | −363.4427 | −342.1346 | −0.531 | N–H 1.01, N–H 1.01, N–H 1.01 | N–Pb 2.67, H–Pb 3.15 | 2.88 | 0.23 | yes |
| whole | whole | −363.1181 | −342.1346 | −0.207 | N–H 1.01, N–H 1.01, N–H 1.01 | H–Pb 3.09, N–Pb 3.37 | 2.98 | 0.13 | yes |
| whole | whole | −363.0959 | −342.1346 | −0.184 | N–H 1.01, N–H 1.01, N–H 1.01 | H–Te 3.09, N–Sn 3.46 | 2.96 | 0.08 | yes |
| whole | whole | −363.0233 | −342.1346 | −0.112 | N–H 1.01, N–H 1.01, N–H 1.01 | H–Te 2.91, N–Te 3.90 | 3.44 | 0.08 | yes |
| whole | whole | −362.9916 | −342.1346 | −0.080 | N–H 1.01, N–H 1.01, N–H 1.01 | H–Te 3.19, N–Te 3.58 | 3.49 | 0.04 | yes |

For the most strongly bound try, NH₃, E = −363.4716 − (−342.1346) − (−20.7768) = −0.560 eV. The whole search took 8 minutes on a machine with 60 CPU cores.

## Result

| Molecule | PET-MAD (eV) | Closest contacts (Å) |
| --- | --- | --- |
| NH₃ | −0.56 | N–Pb 2.67, H–Pb 3.10 |
| H₂O | −0.41 | O–Pb 2.76, H–Pb 3.02 |
| CO₂ | −0.33 | O–Pb 3.32, C–Te 3.66 |
| CO | −0.15 | C–Pb 3.32, O–Pb 4.03 |
| H₂O, split | 0.94 | H–Te 1.67, O–Sn 2.02 |

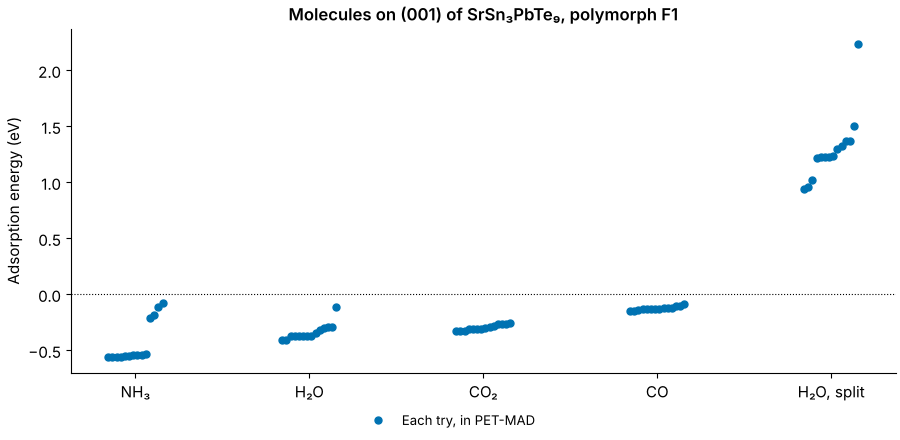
The adsorption energy at the end of each try that counts. Below zero the molecule is bound.

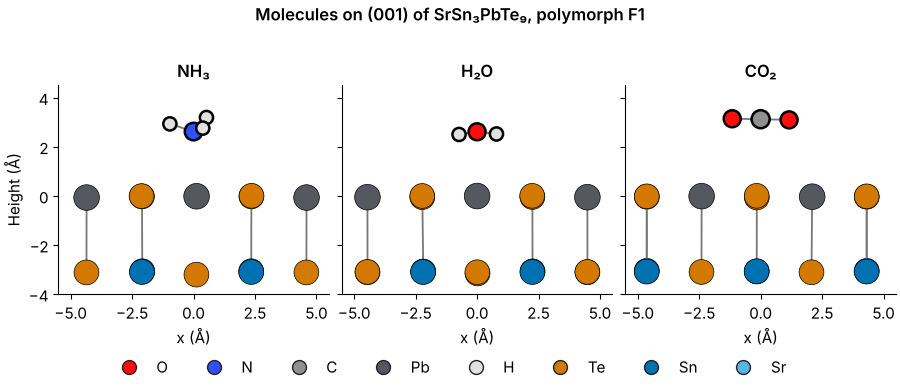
The geometries of the most strongly bound molecules in PET-MAD, seen along y, with a slice of the slab 7.2 Å deep. The molecule's atoms have heavy outlines and are drawn in front, and heights are from the face's outermost atom, which can lie outside the slice.

## Limits

These are static energies at 0 K for one molecule in each cell, with no zero-point energy or entropy. No barrier to splitting was calculated, and a search from random starts can miss the lowest site. Molecules with a spin, such as O₂, were left out, as PET-MAD has none. CO₂ was only started straight, and its lowest try stayed nearly so. Bent and bonded to the face, it might bind far more strongly. Spin–orbit coupling is left out, though it is strong in Pb. No try has a value in DFT, so these have no error bar.

## Warnings and later runs

These are from the report's output for this calculation, and apply here too.

PET-MAD usually overbinds CO₂. On other faces, DFT bound it more weakly in 95% of 257 checks, by a median of 0.15 eV, or 28%.
